# Isotope shifts of the vibrations: Ti2Sn3S7O28, polymorph F1

The nominal charges in Ti2Sn3S7O28 are Ti +4, Sn +2, S +6 and O -2.

## Ordering F1-1 (P1)

It stands for 59% of the polymorph at 300 K. Its modes are its own, so what follows isn't averaged with other orderings.

The modes are from r²SCAN+rVV10, in our DFT code.

Changing an isotope changes the masses and leaves the force constants alone, so the shifts show which atoms each line belongs to. The dynamical matrix was built again from the force constants that were calculated for the vibrations at Γ, with each of the elements below in turn given another mass, and modes were paired by the overlap of their eigenvectors. A star marks a pair whose squared overlap is under 0.7, where the new mass mixes neighbouring modes and the shift means little. The masses are physical constants.

| Element | Usual mass (amu) | Substituted mass (amu) |
| --- | --- | --- |
| O | 15.999 | 17.999 |
| S | 32.060 | 33.968 |
| Ti | 47.867 | 49.945 |
| Sn | 118.710 | 123.905 |

| cm⁻¹ | Symmetry | O's share (%), and shift with ¹⁸O (cm⁻¹) | S's share (%), and shift with ³⁴S (cm⁻¹) | Ti's share (%), and shift with ⁵⁰Ti (cm⁻¹) | Sn's share (%), and shift with ¹²⁴Sn (cm⁻¹) |
| --- | --- | --- | --- | --- | --- |
| 39.4 | A | 40, -0.96 | 23, -0.27 | 2, -0.02 | 35, -0.31 |
| 45.6 | A | 35, -0.99 | 16, -0.21 | 5, -0.05 | 45, -0.45 |
| 48.1 | A | 57, -1.64 | 23, -0.33 | 11, -0.11 | 9, -0.09 |
| 50.2 | A | 46, -1.43 | 19, -0.27 | 2, -0.02 | 33, -0.35 |
| 53.0 | A | 42, -1.33 | 21, -0.33 | 1, -0.02 | 35, -0.40 |
| 57.8 | A | 49, -1.67 | 20, -0.35 | 5, -0.07 | 25, -0.31 |
| 64.2 | A | 64, -2.35 | 23, -0.43 | 1, -0.01 | 13, -0.17 |
| 69.0 | A | 47, -1.95 | 43, -0.86 | 3, -0.05 | 7, -0.11 |
| 74.2 | A | 53, -2.34 | 13, -0.28 | 4, -0.07 | 29, -0.48 |
| 77.4 | A | 39, -1.81 | 14, -0.32 | 3, -0.04 | 44, -0.71 |
| 82.6 | A | 38, -1.94 | 11, -0.27 | 12, -0.22 | 39, -0.69 |
| 85.0 | A | 74, -3.62 | 15, -0.37 | 4, -0.07 | 8, -0.14 |
| 95.4 | A | 59, -3.37 | 8, -0.23 | 3, -0.06 | 30, -0.65 |
| 102.9 | A | 59, -3.66 | 10, -0.31 | 4, -0.08 | 28, -0.61 |
| 107.0 | A | 70, -4.49 | 7, -0.23 | 4, -0.08 | 19, -0.46 |
| 111.6 | A | 67, -4.12 | 10, -0.32 | 1, -0.02 | 22, -0.49 |
| 113.9 | A | 62, -4.09 | 14, -0.48 | 5, -0.12 | 19, -0.46 |
| 117.0 | A | 66, -4.41 | 18, -0.62 | 4, -0.10 | 12, -0.29 |
| 130.7 | A | 76, -5.77 | 8, -0.32 | 2, -0.06 | 13, -0.37 |
| 137.3 | A | 87, -6.95 | 10, -0.42 | 1, -0.03 | 2, -0.05 |
| 140.9 | A | 53, -4.70 | 13, -0.54 | 1, -0.03 | 33, -1.02 |
| 143.0 | A | 70, -5.56 | 12, -0.49 | 3, -0.09 | 15, -0.44 |
| 147.4 | A | 87, -7.41 | 10, -0.46 | 1, -0.04 | 2, -0.06 |
| 149.8 | A | 85, -7.26 | 9, -0.38 | 2, -0.08 | 4, -0.11 |
| 154.0 | A | 71, -6.34 | 11, -0.49 | 4, -0.14 | 14, -0.50 |
| 158.5 | A | 74, -6.92 | 13, -0.64 | 6, -0.20 | 7, -0.25 |
| 160.2 | A | 65, -5.94 | 21, -0.93 | 2, -0.06 | 12, -0.40 |
| 166.0 | A | 66, -6.49 | 13, -0.63 | 4, -0.14 | 17, -0.61 |
| 170.8 | A | 70, -6.90 | 15, -0.78 | 3, -0.11 | 12, -0.44 |
| 175.6 | A | 67, -6.79 | 25, -1.27 | 1, -0.02 | 7, -0.25 |
| 177.5 | A | 71, -7.22 | 9, -0.47 | 3, -0.12 | 16, -0.60 |
| 183.4 | A | 84, -8.82 | 12, -0.62 | 1, -0.04 | 4, -0.18 |
| 185.5 | A | 70, -7.39 | 11, -0.58 | 1, -0.03 | 19, -0.69 |
| 199.8 | A | 77, -8.96 | 12, -0.70 | 5, -0.22 | 7, -0.28 |
| 202.1 | A | 74, -8.79 | 13, -0.79 | 8, -0.33 | 5, -0.20 |
| 208.4 | A | 74, -8.99 | 13, -0.78 | 9, -0.41 | 4, -0.18 |
| 211.1 | A | 75, -9.13 | 13, -0.81 | 3, -0.14 | 9, -0.41 |
| 217.6 | A | 78, -9.82 | 11, -0.67 | 7, -0.33 | 4, -0.19 |
| 228.0 | A | 77, -10.25 | 13, -0.89 | 1, -0.04 | 9, -0.45 |
| 233.7 | A | 71, -9.76 | 13, -0.88 | 11, -0.58 | 5, -0.23 |
| 241.1 | A | 79, -11.39 | 9, -0.63 | 8, -0.46 | 4, -0.22 |
| 243.8 | A | 87, -11.75 | 7, -0.46 | 4, -0.18 | 2, -0.12 |
| 250.1 | A | 76, -10.97 | 11, -0.82 | 3, -0.19 | 10, -0.51 |
| 253.1 | A | 73, -10.81 | 8, -0.61 | 12, -0.66 | 6, -0.33 |
| 269.2 | A | 85, -13.34 | 5, -0.43 | 5, -0.33 | 5, -0.31 |
| 274.4 | A | 71, -11.95 | 9, -0.74 | 11, -1.44* | 9, -0.53 |
| 275.5 | A | 63, -9.30 | 6, -0.42 | 28, -0.82* | 4, -0.20 |
| 288.5 | A | 73, -12.19 | 10, -0.89 | 14, -0.93 | 3, -0.20 |
| 289.0 | A | 71, -11.96 | 7, -0.58 | 18, -1.15 | 3, -0.17 |
| 295.6 | A | 57, -9.91 | 11, -0.92 | 31, -1.85 | 1, -0.07 |
| 303.0 | A | 76, -12.93 | 6, -0.53 | 14, -0.98 | 4, -0.27 |
| 316.0 | A | 57, -10.80 | 17, -1.54 | 21, -1.39 | 5, -0.35 |
| 319.4 | A | 62, -10.81 | 6, -0.57 | 19, -1.15 | 13, -0.83 |
| 337.2 | A | 51, -11.19 | 7, -0.65 | 30, -2.39 | 12, -0.84 |
| 343.3 | A | 65, -11.36 | 7, -0.68 | 19, -1.03 | 10, -0.66 |
| 383.5 | A | 62, -13.48 | 3, -0.30 | 30, -2.44 | 5, -0.41 |
| 406.8 | A | 45, -15.06* | 4, -0.53 | 47, -4.20 | 3, -0.29 |
| 416.8 | A | 94, -21.83* | 0, -0.06 | 4, -0.28 | 1, -0.14 |
| 419.1 | A | 89, -16.27* | 2, -0.28 | 6, -0.47 | 2, -0.18 |
| 422.5 | A | 95, -24.52* | 1, -0.15 | 3, -0.23 | 1, -0.09 |
| 431.7 | A | 94, -23.12 | 3, -0.33 | 3, -0.24 | 1, -0.08 |
| 439.7 | A | 97, -24.48 | 2, -0.24 | 1, -0.05 | 0, -0.03 |
| 451.1 | A | 98, -25.33 | 1, -0.13 | 0, -0.03 | 1, -0.05 |
| 461.6 | A | 94, -24.86 | 4, -0.50 | 1, -0.11 | 1, -0.13 |
| 477.4 | A | 93, -25.71 | 4, -0.61 | 2, -0.35* | 1, -0.12 |
| 477.8 | A | 91, -24.90* | 3, -0.35 | 5, -0.31* | 2, -0.19 |
| 483.6 | A | 91, -25.17 | 3, -0.50 | 3, -0.31 | 3, -0.32 |
| 485.2 | A | 92, -25.70 | 1, -0.16 | 5, -0.53 | 1, -0.15 |
| 490.2 | A | 92, -24.78 | 1, -0.11 | 6, -0.54 | 2, -0.17 |
| 512.2 | A | 92, -26.39 | 2, -0.35 | 3, -0.34 | 3, -0.29 |
| 524.9 | A | 72, -21.61 | 28, -4.22 | 0, -0.02 | 0, -0.01 |
| 566.6 | A | 74, -24.51 | 25, -4.07 | 1, -0.08 | 0, -0.02 |
| 571.1 | A | 74, -24.55 | 25, -4.09 | 1, -0.18 | 0, -0.01 |
| 580.6 | A | 75, -25.22 | 24, -4.16 | 1, -0.09 | 0, -0.02 |
| 584.2 | A | 75, -25.41 | 24, -4.11 | 1, -0.10 | 0, -0.02 |
| 588.3 | A | 76, -25.86 | 23, -4.01 | 1, -0.08 | 0, -0.05 |
| 590.0 | A | 76, -25.93 | 24, -4.04 | 0, -0.06 | 0, -0.03 |
| 602.4 | A | 73, -25.83 | 26, -4.57 | 0, -0.05 | 0, -0.04 |
| 604.6 | A | 70, -24.82 | 28, -4.92 | 2, -0.25 | 0, -0.02 |
| 607.7 | A | 72, -25.38 | 26, -4.56 | 1, -0.10 | 1, -0.10 |
| 614.5 | A | 76, -26.97 | 23, -4.21 | 0, -0.02 | 1, -0.10 |
| 626.0 | A | 73, -26.81 | 24, -4.30 | 3, -0.37 | 0, -0.02 |
| 633.5 | A | 75, -27.37 | 21, -3.83 | 4, -0.53 | 0, -0.03 |
| 637.2 | A | 75, -27.66 | 23, -4.29 | 0, -0.05 | 2, -0.20 |
| 644.7 | A | 75, -28.01 | 23, -4.37 | 2, -0.27 | 0, -0.02 |
| 653.8 | A | 74, -28.05 | 23, -4.43 | 3, -0.40 | 0, -0.04 |
| 660.2 | A | 73, -28.04 | 25, -4.74 | 1, -0.15 | 1, -0.16 |
| 665.1 | A | 71, -27.43 | 26, -5.10 | 1, -0.16 | 1, -0.20 |
| 670.7 | A | 67, -26.00 | 27, -5.32 | 5, -0.68 | 1, -0.16 |
| 779.4 | A | 84, -37.39 | 5, -1.03 | 10, -1.63 | 1, -0.11 |
| 856.1 | A | 77, -37.24 | 3, -0.84 | 20, -3.52 | 0, -0.01 |
| 945.3 | A | 65, -35.29 | 35, -9.28 | 0, -0.02 | 0, 0.00 |
| 956.8 | A | 60, -33.99 | 39, -10.56 | 1, -0.15 | 0, 0.00 |
| 967.0 | A | 72, -40.10 | 27, -7.71 | 0, -0.09 | 0, -0.02 |
| 973.8 | A | 61, -30.78* | 38, -10.44 | 1, -0.17 | 0, 0.00 |
| 980.5 | A | 74, -44.11* | 26, -7.24 | 1, -0.14 | 0, -0.01 |
| 995.3 | A | 85, -49.11 | 15, -4.82 | 0, -0.09 | 0, -0.03 |
| 1004.3 | A | 69, -41.95 | 31, -8.74 | 0, -0.05 | 0, -0.01 |
| 1012.9 | A | 94, -55.35 | 6, -1.93 | 0, -0.02 | 0, -0.03 |
| 1029.5 | A | 91, -52.14 | 8, -1.35* | 1, -0.14 | 0, -0.02 |
| 1031.6 | A | 83, -49.78 | 16, -6.27* | 0, -0.09 | 0, -0.02 |
| 1040.0 | A | 78, -43.87 | 22, -5.84 | 0, -0.03 | 0, -0.02 |
| 1050.5 | A | 69, -38.60* | 31, -8.28 | 1, -0.12 | 0, -0.01 |
| 1058.7 | A | 80, -45.55* | 20, -5.48 | 0, -0.09 | 0, -0.01 |
| 1078.9 | A | 72, -41.58 | 28, -7.94 | 0, -0.02 | 0, -0.02 |
| 1108.8 | A | 64, -38.89 | 36, -11.02 | 0, -0.07 | 0, -0.01 |
| 1120.6 | A | 56, -35.26 | 44, -13.74 | 0, 0.00 | 0, -0.01 |
| 1140.6 | A | 58, -38.74 | 42, -13.49 | 0, -0.02 | 0, -0.01 |
| 1152.5 | A | 59, -35.89* | 41, -13.51 | 0, -0.03 | 0, -0.02 |
| 1158.5 | A | 73, -48.65* | 27, -8.34 | 0, -0.01 | 0, -0.01 |
| 1163.2 | A | 62, -39.77 | 37, -11.98 | 1, -0.23 | 0, -0.02 |
| 1189.8 | A | 63, -41.88 | 36, -12.08 | 1, -0.13 | 0, -0.01 |
| 1230.2 | A | 57, -39.46 | 42, -14.62 | 0, -0.05 | 0, -0.01 |
| 1256.1 | A | 58, -40.53 | 42, -14.89 | 0, -0.02 | 0, -0.01 |
| 1290.2 | A | 57, -41.05 | 43, -15.66 | 0, -0.04 | 0, -0.01 |
| 1319.7 | A | 58, -43.10 | 42, -15.69 | 0, 0.00 | 0, 0.00 |
| 1337.5 | A | 57, -42.93 | 43, -16.06 | 0, -0.01 | 0, 0.00 |

For a small change of mass, or a mode that the element dominates, and unless the mode mixes with a near one of its own symmetry, a shift is close to ω[√(1 − s(1 − m/m′)) − 1], where m and m′ are the two masses and s is the element's share of the kinetic energy. That is exact for a diatomic molecule, and for any mode to first order in the change of mass. For the mode at 1013 cm⁻¹ (A) with ¹⁸O that is 1012.9 × [√(1 − 0.940 × 0.1111) − 1] = -54.39 cm⁻¹, against -55.35 from the whole matrix. The shifts are harmonic, and leave out the change of volume and the disorder of a mixture of isotopes.

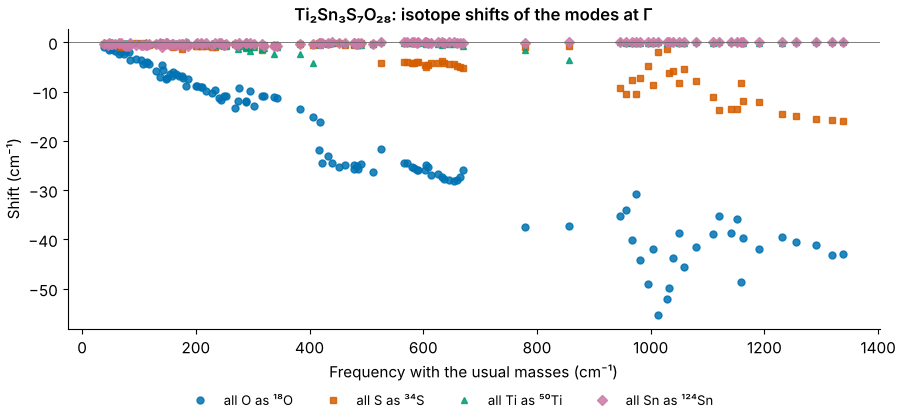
How far each real mode at Γ of ordering F1-1 (P1) moves when all atoms of one element are given another isotope's mass.

## Ordering F1-2 (P1)

It stands for 41% of the polymorph at 300 K. Its modes are its own, so what follows isn't averaged with other orderings.

The modes are from r²SCAN+rVV10, in our DFT code.

Changing an isotope changes the masses and leaves the force constants alone, so the shifts show which atoms each line belongs to. The dynamical matrix was built again from the force constants that were calculated for the vibrations at Γ, with each of the elements below in turn given another mass, and modes were paired by the overlap of their eigenvectors. A star marks a pair whose squared overlap is under 0.7, where the new mass mixes neighbouring modes and the shift means little. The masses are physical constants.

| Element | Usual mass (amu) | Substituted mass (amu) |
| --- | --- | --- |
| O | 15.999 | 17.999 |
| S | 32.060 | 33.968 |
| Ti | 47.867 | 49.945 |
| Sn | 118.710 | 123.905 |

| cm⁻¹ | Symmetry | O's share (%), and shift with ¹⁸O (cm⁻¹) | S's share (%), and shift with ³⁴S (cm⁻¹) | Ti's share (%), and shift with ⁵⁰Ti (cm⁻¹) | Sn's share (%), and shift with ¹²⁴Sn (cm⁻¹) |
| --- | --- | --- | --- | --- | --- |
| 32.7 | A | 41, -0.82 | 10, -0.09 | 1, -0.01 | 48, -0.34 |
| 42.9 | A | 40, -1.06 | 10, -0.12 | 2, -0.01 | 49, -0.45 |
| 47.7 | A | 59, -1.72 | 11, -0.16 | 2, -0.02 | 27, -0.29 |
| 51.1 | A | 62, -1.77 | 16, -0.24 | 1, -0.01 | 22, -0.24 |
| 56.3 | A | 45, -1.51 | 24, -0.41 | 4, -0.05 | 27, -0.33 |
| 63.1 | A | 46, -1.84 | 31, -0.58 | 5, -0.07 | 17, -0.24 |
| 67.3 | A | 51, -2.02 | 26, -0.51 | 3, -0.04 | 20, -0.28 |
| 72.8 | A | 57, -2.55 | 24, -0.57 | 2, -0.03 | 16, -0.26 |
| 73.5 | A | 49, -2.07 | 30, -0.60 | 6, -0.10 | 15, -0.24 |
| 77.8 | A | 57, -2.55 | 19, -0.44 | 3, -0.05 | 20, -0.34 |
| 81.3 | A | 41, -1.97 | 17, -0.40 | 5, -0.08 | 37, -0.64 |
| 89.8 | A | 50, -2.65 | 17, -0.45 | 12, -0.24 | 21, -0.39 |
| 97.5 | A | 34, -2.08 | 9, -0.25 | 5, -0.10 | 53, -1.12 |
| 101.5 | A | 60, -3.64 | 16, -0.47 | 7, -0.16 | 17, -0.36 |
| 105.2 | A | 66, -4.11 | 7, -0.20 | 3, -0.07 | 24, -0.55 |
| 115.4 | A | 62, -4.23 | 14, -0.48 | 4, -0.10 | 20, -0.48 |
| 119.4 | A | 70, -4.85 | 13, -0.47 | 2, -0.06 | 15, -0.37 |
| 121.3 | A | 67, -4.68 | 5, -0.18 | 0, 0.00 | 28, -0.73 |
| 128.6 | A | 81, -6.05 | 8, -0.31 | 3, -0.08 | 7, -0.20 |
| 136.0 | A | 77, -6.05 | 10, -0.39 | 2, -0.06 | 12, -0.34 |
| 140.0 | A | 73, -5.90 | 12, -0.50 | 1, -0.04 | 13, -0.39 |
| 144.3 | A | 53, -4.52 | 13, -0.57 | 1, -0.02 | 33, -0.99 |
| 149.6 | A | 78, -6.76 | 14, -0.63 | 3, -0.10 | 5, -0.18 |
| 153.9 | A | 82, -7.34 | 14, -0.64 | 1, -0.03 | 3, -0.13 |
| 154.8 | A | 75, -6.65 | 10, -0.45 | 2, -0.08 | 13, -0.41 |
| 158.8 | A | 68, -6.34 | 9, -0.39 | 8, -0.27 | 15, -0.51 |
| 163.7 | A | 81, -7.80 | 12, -0.57 | 4, -0.13 | 4, -0.13 |
| 167.9 | A | 73, -7.01 | 16, -0.80 | 4, -0.15 | 7, -0.24 |
| 173.4 | A | 66, -6.67 | 20, -1.00 | 11, -0.41 | 4, -0.13 |
| 177.2 | A | 68, -6.95 | 13, -0.70 | 3, -0.12 | 15, -0.56 |
| 186.4 | A | 75, -8.11 | 14, -0.81 | 3, -0.13 | 7, -0.28 |
| 190.1 | A | 75, -8.24 | 15, -0.92 | 2, -0.08 | 9, -0.35 |
| 191.8 | A | 68, -7.30 | 28, -1.39 | 2, -0.08 | 3, -0.10 |
| 200.5 | A | 76, -8.99 | 14, -0.83 | 3, -0.15 | 7, -0.30 |
| 204.4 | A | 75, -8.77 | 12, -0.73 | 9, -0.39 | 4, -0.18 |
| 208.9 | A | 73, -8.85 | 14, -0.82 | 10, -0.46 | 3, -0.15 |
| 216.3 | A | 74, -9.25 | 11, -0.72 | 12, -0.54 | 3, -0.16 |
| 221.6 | A | 81, -10.48 | 10, -0.67 | 5, -0.22 | 4, -0.18 |
| 225.9 | A | 73, -9.71 | 12, -0.79 | 13, -0.62 | 3, -0.12 |
| 235.8 | A | 72, -10.17 | 11, -0.79 | 11, -0.57 | 5, -0.29 |
| 238.9 | A | 82, -11.50 | 7, -0.49 | 6, -0.33 | 4, -0.22 |
| 247.6 | A | 86, -12.30 | 10, -0.75 | 1, -0.07 | 3, -0.16 |
| 251.0 | A | 72, -10.50 | 8, -0.60 | 7, -0.39 | 12, -0.68 |
| 257.6 | A | 67, -10.46* | 8, -0.61 | 15, -0.84 | 11, -0.60 |
| 258.7 | A | 72, -10.36* | 11, -0.83 | 4, -0.23 | 12, -0.61 |
| 266.1 | A | 80, -11.97 | 3, -0.26 | 13, -0.74 | 4, -0.21 |
| 271.3 | A | 71, -10.63 | 4, -0.35 | 15, -0.79 | 10, -0.53 |
| 290.3 | A | 75, -12.73 | 7, -0.59 | 15, -0.99 | 3, -0.16 |
| 293.3 | A | 69, -11.83 | 11, -0.97 | 11, -0.71 | 9, -0.57 |
| 297.6 | A | 68, -12.06 | 15, -1.35 | 11, -0.68 | 7, -0.42 |
| 300.4 | A | 73, -12.70 | 7, -0.59 | 15, -0.88 | 5, -0.28 |
| 305.1 | A | 83, -13.89 | 5, -0.42 | 8, -0.52 | 4, -0.25 |
| 327.1 | A | 57, -10.84 | 12, -1.14 | 22, -1.63 | 9, -0.60 |
| 337.9 | A | 43, -8.30 | 8, -0.75 | 37, -2.47 | 12, -0.87 |
| 362.9 | A | 57, -11.99 | 4, -0.44 | 32, -2.43 | 6, -0.48 |
| 381.6 | A | 47, -10.68 | 5, -0.56 | 42, -3.35 | 6, -0.48 |
| 389.4 | A | 61, -13.65 | 4, -0.44 | 28, -2.31 | 6, -0.51 |
| 409.6 | A | 97, -22.48 | 0, -0.05 | 3, -0.21 | 0, -0.01 |
| 420.8 | A | 97, -23.44 | 1, -0.13 | 1, -0.10 | 0, -0.04 |
| 426.0 | A | 94, -23.01 | 1, -0.18 | 3, -0.31 | 1, -0.11 |
| 438.4 | A | 90, -22.39 | 3, -0.35 | 6, -0.51 | 2, -0.16 |
| 447.9 | A | 96, -24.56 | 1, -0.19 | 2, -0.14 | 1, -0.10 |
| 454.7 | A | 97, -25.27 | 1, -0.13 | 1, -0.12 | 1, -0.08 |
| 461.3 | A | 90, -23.89 | 7, -0.90 | 2, -0.23 | 1, -0.09 |
| 471.8 | A | 94, -25.31 | 2, -0.32 | 3, -0.30 | 1, -0.12 |
| 476.4 | A | 96, -26.09 | 3, -0.38 | 1, -0.12 | 0, -0.02 |
| 483.0 | A | 96, -26.39 | 1, -0.15 | 3, -0.29 | 0, -0.04 |
| 485.2 | A | 96, -26.48 | 1, -0.17 | 3, -0.27 | 0, -0.03 |
| 496.1 | A | 76, -21.42 | 2, -0.33 | 16, -1.59 | 6, -0.67 |
| 508.9 | A | 93, -26.66 | 4, -0.63 | 1, -0.11 | 2, -0.17 |
| 527.5 | A | 71, -21.65 | 28, -4.29 | 0, -0.01 | 0, -0.01 |
| 556.8 | A | 74, -24.00 | 24, -3.92 | 2, -0.18 | 0, -0.01 |
| 573.7 | A | 75, -25.07 | 25, -4.14 | 0, -0.01 | 0, -0.03 |
| 578.1 | A | 77, -25.87 | 22, -3.70 | 0, -0.02 | 0, -0.04 |
| 588.2 | A | 75, -25.78 | 24, -4.08 | 1, -0.10 | 0, -0.02 |
| 592.2 | A | 76, -25.97 | 24, -4.10 | 0, -0.04 | 0, -0.02 |
| 596.7 | A | 76, -26.26 | 24, -4.12 | 0, -0.05 | 0, -0.03 |
| 602.1 | A | 70, -25.61* | 29, -5.18 | 1, -0.19 | 0, -0.03 |
| 603.5 | A | 73, -24.67* | 25, -4.33 | 1, -0.10 | 0, -0.05 |
| 612.9 | A | 75, -26.89 | 23, -4.09 | 2, -0.20 | 0, -0.02 |
| 618.8 | A | 66, -23.92 | 31, -5.60 | 1, -0.17 | 2, -0.19 |
| 631.1 | A | 75, -27.57 | 24, -4.34 | 0, -0.01 | 1, -0.18 |
| 634.7 | A | 74, -27.46 | 24, -4.43 | 1, -0.13 | 1, -0.09 |
| 639.5 | A | 76, -28.14 | 22, -4.18 | 2, -0.22 | 0, -0.05 |
| 642.5 | A | 76, -27.95 | 21, -3.93 | 1, -0.20 | 1, -0.15 |
| 652.6 | A | 74, -28.03 | 23, -4.33 | 3, -0.43 | 0, -0.03 |
| 654.7 | A | 74, -27.98 | 25, -4.75 | 1, -0.07 | 1, -0.11 |
| 663.7 | A | 70, -26.94 | 25, -4.83 | 4, -0.61 | 1, -0.12 |
| 669.4 | A | 69, -26.97 | 25, -4.83 | 5, -0.75 | 0, -0.06 |
| 810.8 | A | 82, -37.80 | 3, -0.60 | 15, -2.52 | 0, -0.04 |
| 845.7 | A | 77, -36.75 | 4, -0.98 | 19, -3.36 | 0, -0.01 |
| 917.6 | A | 68, -35.22 | 31, -7.93 | 1, -0.25 | 0, 0.00 |
| 952.6 | A | 60, -31.96 | 40, -10.72 | 0, -0.01 | 0, 0.00 |
| 968.8 | A | 66, -38.02 | 33, -9.24 | 1, -0.11 | 0, -0.01 |
| 982.1 | A | 66, -39.75 | 33, -9.54 | 0, -0.01 | 0, -0.02 |
| 994.3 | A | 86, -51.23 | 14, -3.18 | 0, -0.08 | 0, -0.03 |
| 996.7 | A | 63, -30.37* | 37, -11.64 | 0, -0.08 | 0, -0.01 |
| 1009.7 | A | 89, -54.83 | 10, -5.61* | 0, -0.05 | 0, -0.01 |
| 1011.2 | A | 84, -52.51* | 15, -2.36* | 0, -0.04 | 0, -0.03 |
| 1015.5 | A | 85, -46.45 | 15, -4.02 | 0, -0.03 | 0, -0.05 |
| 1033.9 | A | 86, -50.93* | 13, -3.97 | 1, -0.11 | 0, -0.01 |
| 1037.7 | A | 84, -44.11* | 16, -3.52 | 0, -0.10 | 0, 0.00 |
| 1049.9 | A | 81, -49.29 | 19, -5.98 | 1, -0.11 | 0, -0.01 |
| 1064.4 | A | 75, -41.49 | 24, -6.20 | 0, -0.08 | 0, -0.01 |
| 1081.9 | A | 65, -39.03 | 34, -10.17 | 0, -0.04 | 0, -0.03 |
| 1100.3 | A | 59, -36.20 | 40, -12.32 | 0, -0.07 | 0, -0.01 |
| 1113.0 | A | 58, -35.67 | 42, -13.16 | 0, -0.03 | 0, -0.01 |
| 1121.1 | A | 56, -34.95 | 44, -13.93 | 0, 0.00 | 0, -0.01 |
| 1149.3 | A | 69, -46.80 | 31, -10.89 | 0, -0.01 | 0, -0.01 |
| 1156.7 | A | 64, -40.25 | 36, -11.24 | 1, -0.13 | 0, -0.01 |
| 1166.4 | A | 62, -39.12 | 38, -11.74 | 0, -0.09 | 0, -0.01 |
| 1196.6 | A | 62, -41.70 | 37, -12.44 | 0, -0.09 | 0, -0.03 |
| 1247.7 | A | 57, -39.94 | 43, -14.92 | 0, -0.06 | 0, 0.00 |
| 1260.7 | A | 57, -40.33 | 43, -15.11 | 0, -0.02 | 0, -0.01 |
| 1281.8 | A | 57, -41.15 | 43, -15.38 | 0, -0.01 | 0, -0.01 |
| 1310.4 | A | 58, -42.81 | 42, -15.59 | 0, 0.00 | 0, 0.00 |
| 1342.6 | A | 57, -43.06 | 43, -16.13 | 0, -0.01 | 0, 0.00 |

For a small change of mass, or a mode that the element dominates, and unless the mode mixes with a near one of its own symmetry, a shift is close to ω[√(1 − s(1 − m/m′)) − 1], where m and m′ are the two masses and s is the element's share of the kinetic energy. That is exact for a diatomic molecule, and for any mode to first order in the change of mass. For the mode at 1010 cm⁻¹ (A) with ¹⁸O that is 1009.7 × [√(1 − 0.894 × 0.1111) − 1] = -51.47 cm⁻¹, against -54.83 from the whole matrix. The shifts are harmonic, and leave out the change of volume and the disorder of a mixture of isotopes.

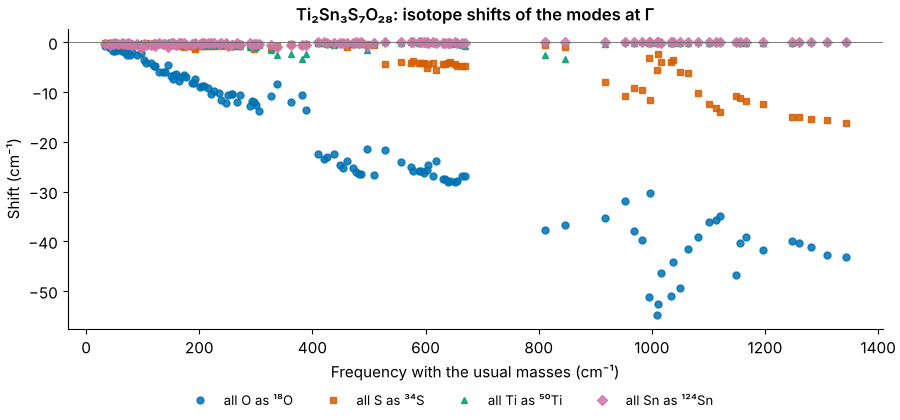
How far each real mode at Γ of ordering F1-2 (P1) moves when all atoms of one element are given another isotope's mass.
